# Adsorption of small molecules: Os5Pd3, polymorph S1

Os5Pd3 is treated as an alloy, with no charges.

## Set-up

The slabs are cut from polymorph S1, as DFT relaxed it. Its indices are those of the surface energies.

The adsorption energy is E = E_both − E_slab − E_molecule, which is negative where the molecule binds. It bears on how the crystal takes to air, and on its use as a sensor or a catalyst.

The face is (0 0 −1), on its best cut. It is the upper side of the (001) slab, whose other side differs and isn't searched. It is in a slab of 144 atoms whose surface cell is 8.21 by 8.21 Å at 60.0°, with one molecule in it. The sites are searched in PET-MAD, an open machine-learned potential trained on r²SCAN, with the D3 dispersion correction added. D3 alone treats Pd as Ag and Os as Au. In each try the molecule is turned at random, lowered at a random place until it touches, and relaxed together with 18 of the slab's atoms. Those over 4 Å under the top are held. Water is also started split, as OH and H. A molecule counts as split if its own bonds have changed. After each try the molecule is taken away and the face relaxed again. If that lies over 0.05 eV under the clean face, the molecule has also set off a change of the face, and E_slab is the changed face's energy. A try doesn't count if it gains over 6 eV, if it only swaps an H with the slab, or if the molecule or a piece of it ends over 4.5 Å from the slab.

## The search

PET-MAD returned −1327.0074 eV for the clean slab, and the following for the molecules alone.

| Molecule | Energy (eV) | Bonds (Å) |
| --- | --- | --- |
| H₂O | −15.3019 | O–H 0.96, O–H 0.96 |
| CO₂ | −24.7570 | C–O 1.16, C–O 1.16 |
| CO | −16.0395 | O–C 1.13 |
| NH₃ | −20.7768 | N–H 1.01, N–H 1.01, N–H 1.01 |

### H₂O

The contacts are the shortest distance from each of the molecule's elements to the slab, and name the molecule's atom first. The height is its mean above the face's outermost atom.

| Started | Ended | Energy (eV) | E_slab (eV) | Adsorption energy (eV) | Its bonds (Å) | Closest contacts (Å) | Height (Å) | Face's largest move (Å) | Counts |
| --- | --- | --- | --- | --- | --- | --- | --- | --- | --- |
| whole | whole | −1342.8964 | −1327.0074 | −0.587 | O–H 0.97, O–H 0.97 | O–Pd 2.32, H–Pd 2.61 | 2.30 | 0.07 | yes |
| whole | whole | −1342.8932 | −1327.0074 | −0.584 | O–H 0.97, O–H 0.97 | O–Pd 2.33, H–Pd 2.61 | 2.31 | 0.07 | yes |
| whole | whole | −1342.8925 | −1327.0074 | −0.583 | O–H 0.97, O–H 0.97 | O–Pd 2.34, H–Pd 2.61 | 2.30 | 0.04 | yes |
| whole | whole | −1342.8788 | −1327.0074 | −0.569 | O–H 0.97, O–H 0.97 | O–Pd 2.33, H–Pd 2.62 | 2.33 | 0.04 | yes |
| whole | whole | −1342.8757 | −1327.0074 | −0.566 | O–H 0.97, O–H 0.97 | O–Pd 2.33, H–Pd 2.63 | 2.31 | 0.06 | yes |
| whole | whole | −1342.8756 | −1327.0074 | −0.566 | O–H 0.97, O–H 0.97 | O–Pd 2.33, H–Pd 2.61 | 2.32 | 0.03 | yes |
| whole | whole | −1342.8728 | −1327.0074 | −0.564 | O–H 0.97, O–H 0.97 | O–Pd 2.33, H–Pd 2.62 | 2.34 | 0.06 | yes |
| split | split | −1342.6615 | −1327.0074 | −0.352 | O–H 0.96 | H–Pd 1.80, O–Pd 2.14 | 1.49 | 0.08 | yes |
| split | split | −1342.6386 | −1327.0074 | −0.329 | O–H 0.97 | H–Pd 1.80, O–Pd 2.10 | 1.48 | 0.09 | yes |
| split | split | −1342.6054 | −1327.0074 | −0.296 | O–H 0.97 | H–Pd 1.79, O–Pd 2.10 | 1.46 | 0.09 | yes |
| split | split | −1342.5993 | −1327.0074 | −0.290 | O–H 0.97 | H–Pd 1.77, O–Pd 2.10 | 1.46 | 0.13 | yes |
| split | split | −1342.5732 | −1327.0074 | −0.264 | O–H 0.96 | H–Pd 1.81, O–Pd 2.11 | 1.45 | 0.09 | yes |
| split | split | −1342.5715 | −1327.0074 | −0.262 | O–H 0.97 | H–Pd 1.79, O–Pd 2.09 | 1.42 | 0.12 | yes |
| split | split | −1342.5671 | −1327.0074 | −0.258 | O–H 0.97 | H–Pd 1.78, O–Pd 2.10 | 1.44 | 0.09 | yes |

### CO₂

| Started | Ended | Energy (eV) | E_slab (eV) | Adsorption energy (eV) | Its bonds (Å) | Closest contacts (Å) | Height (Å) | Face's largest move (Å) | Counts |
| --- | --- | --- | --- | --- | --- | --- | --- | --- | --- |
| whole | whole | −1352.3085 | −1327.0074 | −0.544 | C–O 1.16, C–O 1.16 | O–Pd 2.83, C–Pd 3.17 | 2.88 | 0.02 | yes |
| whole | whole | −1352.3085 | −1327.0074 | −0.544 | C–O 1.16, C–O 1.16 | O–Pd 2.86, C–Pd 3.18 | 2.87 | 0.02 | yes |
| whole | whole | −1352.3067 | −1327.0074 | −0.542 | C–O 1.16, C–O 1.17 | O–Pd 2.73, C–Pd 3.21 | 2.87 | 0.02 | yes |
| whole | whole | −1352.2861 | −1327.0074 | −0.522 | C–O 1.16, C–O 1.16 | O–Pd 2.99, C–Pd 3.21 | 2.90 | 0.02 | yes |
| whole | whole | −1352.2859 | −1327.0074 | −0.522 | C–O 1.16, C–O 1.16 | O–Pd 2.98, C–Pd 3.01 | 2.90 | 0.03 | yes |
| whole | whole | −1352.2857 | −1327.0074 | −0.521 | C–O 1.16, C–O 1.16 | O–Pd 3.00, C–Pd 3.06 | 2.93 | 0.02 | yes |
| whole | whole | −1352.2832 | −1327.0074 | −0.519 | C–O 1.16, C–O 1.16 | O–Pd 3.03, C–Pd 3.13 | 2.93 | 0.02 | yes |

### CO

| Started | Ended | Energy (eV) | E_slab (eV) | Adsorption energy (eV) | Its bonds (Å) | Closest contacts (Å) | Height (Å) | Face's largest move (Å) | Counts |
| --- | --- | --- | --- | --- | --- | --- | --- | --- | --- |
| whole | whole | −1345.3061 | −1327.0074 | −2.259 | O–C 1.18 | C–Pd 2.05, O–Pd 2.92 | 1.86 | 0.06 | yes |
| whole | whole | −1345.3042 | −1327.0074 | −2.257 | O–C 1.18 | C–Pd 2.05, O–Pd 2.92 | 1.86 | 0.07 | yes |
| whole | whole | −1345.3037 | −1327.0074 | −2.257 | O–C 1.17 | C–Pd 2.05, O–Pd 2.93 | 1.87 | 0.06 | yes |
| whole | whole | −1345.3036 | −1327.0074 | −2.257 | O–C 1.18 | C–Pd 2.05, O–Pd 2.93 | 1.86 | 0.08 | yes |
| whole | whole | −1345.3023 | −1327.0074 | −2.256 | O–C 1.17 | C–Pd 2.05, O–Pd 2.93 | 1.87 | 0.08 | yes |
| whole | whole | −1345.3007 | −1327.0074 | −2.254 | O–C 1.18 | C–Pd 2.04, O–Pd 2.93 | 1.86 | 0.10 | yes |
| whole | whole | −1343.1008 | −1327.0074 | −0.054 | O–C 1.13 | C–Pd 4.63, O–Pd 5.09 | 4.72 | 0.09 | no: it left the face |

### NH₃

| Started | Ended | Energy (eV) | E_slab (eV) | Adsorption energy (eV) | Its bonds (Å) | Closest contacts (Å) | Height (Å) | Face's largest move (Å) | Counts |
| --- | --- | --- | --- | --- | --- | --- | --- | --- | --- |
| whole | whole | −1348.8889 | −1327.0074 | −1.105 | N–H 1.01, N–H 1.01, N–H 1.01 | N–Pd 2.13, H–Pd 2.63 | 2.37 | 0.04 | yes |
| whole | whole | −1348.8882 | −1327.0074 | −1.104 | N–H 1.01, N–H 1.01, N–H 1.01 | N–Pd 2.13, H–Pd 2.63 | 2.37 | 0.04 | yes |
| whole | whole | −1348.8870 | −1327.0074 | −1.103 | N–H 1.01, N–H 1.01, N–H 1.01 | N–Pd 2.13, H–Pd 2.63 | 2.37 | 0.03 | yes |
| whole | whole | −1348.8855 | −1327.0074 | −1.101 | N–H 1.01, N–H 1.01, N–H 1.01 | N–Pd 2.13, H–Pd 2.63 | 2.37 | 0.03 | yes |
| whole | whole | −1348.8743 | −1327.0074 | −1.090 | N–H 1.01, N–H 1.01, N–H 1.01 | N–Pd 2.13, H–Pd 2.62 | 2.37 | 0.05 | yes |
| whole | whole | −1348.8719 | −1327.0074 | −1.088 | N–H 1.01, N–H 1.01, N–H 1.01 | N–Pd 2.13, H–Pd 2.63 | 2.37 | 0.05 | yes |
| whole | whole | −1348.1653 | −1327.0074 | −0.381 | N–H 1.02, N–H 1.02, N–H 1.02 | H–Pd 2.59, N–Pd 3.03 | 2.47 | 0.02 | yes |

For the most strongly bound try, CO, E = −1345.3061 − (−1327.0074) − (−16.0395) = −2.259 eV. The whole search took 10 minutes on a machine with 60 CPU cores.

## Result

| Molecule | PET-MAD (eV) | Closest contacts (Å) |
| --- | --- | --- |
| CO | −2.26 | C–Pd 2.05, O–Pd 2.92 |
| NH₃ | −1.10 | N–Pd 2.13, H–Pd 2.63 |
| H₂O | −0.59 | O–Pd 2.32, H–Pd 2.61 |
| CO₂ | −0.54 | O–Pd 2.83, C–Pd 3.17 |
| H₂O, split | −0.35 | H–Pd 1.80, O–Pd 2.14 |

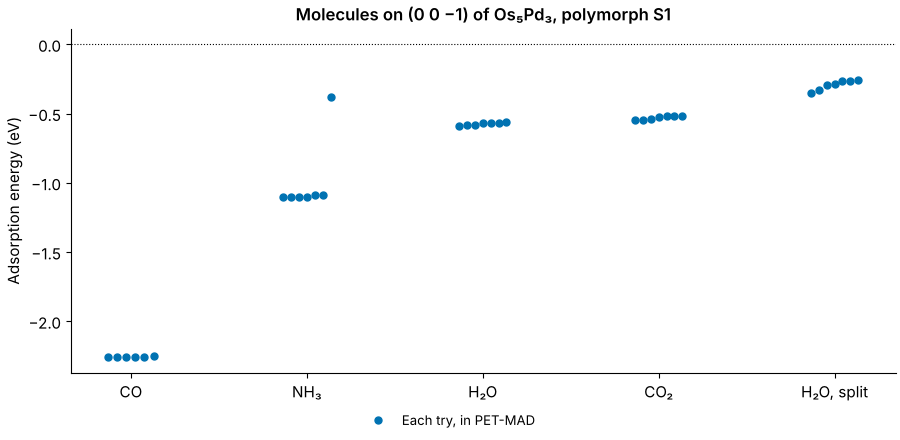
The adsorption energy at the end of each try that counts. Below zero the molecule is bound.

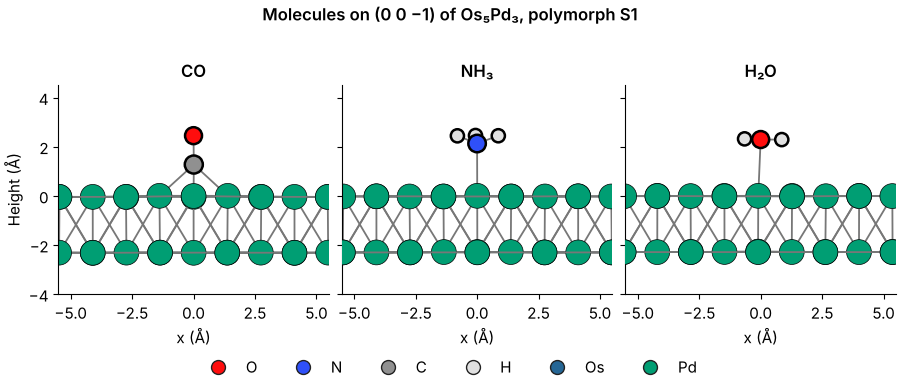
The geometries of the most strongly bound molecules in PET-MAD, seen along y, with a slice of the slab 7.2 Å deep. The molecule's atoms have heavy outlines and are drawn in front, and heights are from the face's outermost atom, which can lie outside the slice.

## Limits

These are static energies at 0 K for one molecule in each cell, with no zero-point energy or entropy. No barrier to splitting was calculated, and a search from random starts can miss the lowest site. Molecules with a spin, such as O₂, were left out, as PET-MAD has none. CO₂ was only started straight, and its lowest try stayed nearly so. Bent and bonded to the face, it might bind far more strongly. Spin–orbit coupling is left out, though it is strong in Os. No try has a value in DFT, so these have no error bar.

## Warnings and later runs

These are from the report's output for this calculation, and apply here too.

PET-MAD usually overbinds CO₂. On other faces, DFT bound it more weakly in 95% of 257 checks, by a median of 0.15 eV, or 28%.
